# The statistical mechanics of SiMo3H22

The nominal charges in SiMo3H22 are Si +4, Mo +6 and H -1. This works out the orderings within each of its polymorphs, which polymorph is lowest at each temperature, and whether it would split into other compounds. These energies come from a learned interatomic potential, not from DFT, and are for static structures at zero pressure. Heights are in meV per atom above the lowest state that the search found. A structure is given by its space group, its conventional cell in Å and degrees, and one atom of each site, with its Wyckoff position and fractional coordinates. Wave vectors and meshes refer to the primitive cell that was calculated, which isn't always the one printed. An atom's neighbours are those within 1.2 times the distance of its nearest, with each distance scaled by the two atoms' covalent radii, and any within the sum of those radii.

## Exchanges

The energy in eV to exchange two atoms and relax, from the cheapest to the dearest exchange tried:
In S1, in a cell of 52 atoms: Si with Mo, 2.20 to 4.29.
In S2, in a cell of 52 atoms: Si with Mo, 2.19 to 4.32.
In S3, in a cell of 52 atoms: Si with Mo, 2.17 to 3.59.
In S4, in a cell of 52 atoms: Si with Mo, 2.17 to 3.92.
In S5, in a cell of 52 atoms: Si with Mo, 2.16 to 3.92.
In S6, in a cell of 52 atoms: Si with Mo, 2.19 to 4.10.
In S7, in a cell of 52 atoms: Si with Mo, 2.23 to 4.09.
In S8, in a cell of 52 atoms: Si with Mo, 1.87 to 4.10.
In S9, in a cell of 52 atoms: Si with Mo, 2.13 to 3.89.
In S10, in a cell of 52 atoms: Si with Mo, 1.94 to 3.48.
In S11, in a cell of 52 atoms: Si with Mo, 1.69 to 3.65.
In S12, in a cell of 52 atoms: Si with Mo, 2.11 to 3.83.

## Competing phases

31 phases of these elements were relaxed in the same potential. They are known or predicted structures, some with an element swapped. The lowest mixture of them with the composition SiMo3H22, by shares of the atoms, with formation energies in eV per atom:
0.1538 of SiMo3 (Pm-3n), -0.2853
0.8462 of H2 (Cmce), -0.0008
The mixture's formation energy is -0.0446 and that of the lowest state of SiMo3H22 is 0.0259 eV per atom, so the crystal lies 70.6 meV/atom above the mixture at 0 K, without zero-point energy. At 0 K in this potential, SiMo3H22 is unstable against decomposition into SiMo3 and H2. A competing phase that the list lacks would raise that height.

Other phases, with the space group that each started in, its formation energy in eV per atom and its height in meV per atom above that mixture's plane, which isn't unique, as the mixture has fewer phases than elements:
Si3Mo5 (I4/mcm) -0.371, 0
H2 (P63/mmc) 0.000, +1
H2 (I4/mmm) 0.000, +1
SiMo2 (I4/mcm) -0.286, +56
MoH (P63/mmc) 0.015, +72
Mo4H5 (P-3m1) 0.027, +78
Si3Mo5 (P63/mcm) -0.277, +94
SiH8 (Pmn21) 0.008, +98
SiH8 (I-4m2) 0.009, +98
SiMo (P4/nmm) -0.357, +100
Si4Mo3 (I4/mmm) -0.404, +102
Si2Mo (I4/mmm) -0.463, +109
Mo (Im-3m) 0.000, +113
Si2Mo (Pnma) -0.433, +140
Si2Mo (P6222) -0.431, +142
Si2Mo (P6422) -0.431, +142
SiH4 (P21/c) 0.009, +170
SiH4 (P212121) 0.010, +171
SiH4 (P2/c) 0.022, +183
SiH2 (P21/m) 0.069, +337
SiH (P-3m1) 0.071, +472
Mo (Fm-3m) 0.476, +589
Si3H (P-3m1) 0.049, +651
Si3H (R-3m) 0.050, +651
Mo (P2/c) 0.551, +664
Si (Fd-3m) 0.000, +802
Si (P63/mmc) 0.014, +816
Si (P63/mmc) 0.103, +905

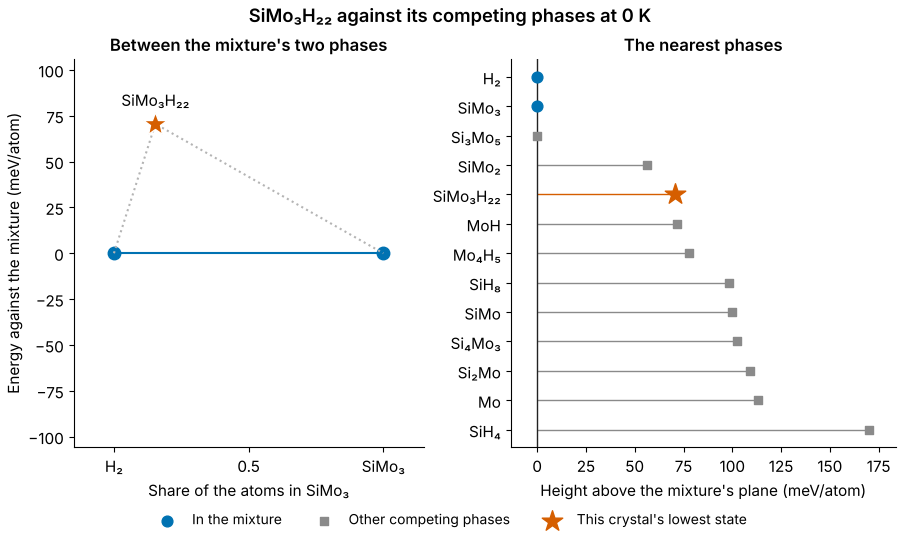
At 0 K the lowest state of SiMo3H22 lies 70.6 meV/atom above the lowest mixture of the competing phases that were tried, which by shares of the atoms is 85% H2 and 15% SiMo3. On the right, the lowest form of each nearby phase is set against a plane through the mixture's energies. With fewer phases than elements that plane isn't unique, so the other phases' heights depend on its choice.

## The polymorphs against temperature

A polymorph is one ordered structure, or one framework with all its orderings, and states of nearly the same structure count as one. Its free energy is its static energy, with the free energy of its own orderings if it has any, plus harmonic vibrations, which for a framework are interpolated between those of up to three orderings. The symmetry copies of a framework's lowest ordering don't count as entropy in it. Polymorphs don't mix: at each temperature the crystal takes the one of lowest free energy. The harmonic estimate flatters floppy frameworks, above all when hot, and knows nothing of melting. Orderings are worked out for only a few frameworks at most, so any other polymorph has no entropy of mixing, and its free energy is an upper bound.

The polymorphs in order of free energy at 300 K, with the space group (at a tolerance of its own, so it can differ from the other tables') and the volume in Å³/atom of the lowest state, and the energy in meV per atom above the products: static, and then the free energy at 100, 300, 600 and 900 K:
S5, P1, 11.43: +71.6; +110.8, +178.3, +275.3, +366.1
S2, P1, 11.46: +70.9; +110.5, +178.5, +276.1, +367.6
S4, P1, 11.13: +71.4; +111.1, +179.3, +277.4, +369.3
S41, P1, 12.58: +82.9; +117.4, +179.8, +267.9, +349.6 (soft modes, so its free energy is rough)
S1, P1, 10.90: +70.5; +110.9, +180.0, +279.5, +372.9
S8, P1, 11.72: +73.6; +112.7, +180.1, +276.7, +367.1
S3, P1, 10.88: +71.1; +111.6, +181.0, +280.9, +374.6
S6, P1, 10.91: +72.7; +112.5, +181.5, +280.6, +373.6
S7, P1, 10.97: +72.7; +112.8, +181.5, +280.4, +373.1
S36, P1, 12.24: +82.5; +118.1, +182.2, +273.1, +357.4 (soft modes, so its free energy is rough)
S59, P1, 12.29: +83.7; +119.2, +183.1, +273.6, +357.7 (soft modes, so its free energy is rough)
S11, P1, 10.98: +75.4; +115.3, +184.3, +283.5, +376.5
S13, P1, 11.30: +75.9; +115.6, +184.3, +283.2, +375.8
S9, P1, 11.07: +73.6; +114.3, +184.5, +285.7, +380.7
S10, P1, 10.94: +74.9; +115.1, +184.6, +284.6, +378.5
S66, P1, 12.42: +84.4; +120.8, +185.3, +277.1, +362.4 (soft modes, so its free energy is rough)
S65, P1, 12.45: +84.1; +120.8, +185.8, +278.4, +364.5 (soft modes, so its free energy is rough)
S54, P1, 11.58: +83.4; +120.0, +185.9, +278.9, +365.2 (soft modes, so its free energy is rough)
S67, P1, 11.81: +84.4; +120.5, +186.3, +279.3, +365.6 (soft modes, so its free energy is rough)
S38, P1, 11.50: +82.8; +120.2, +187.4, +282.7, +371.3
S83, P1, 11.68: +85.1; +121.9, +187.9, +280.9, +367.2 (soft modes, so its free energy is rough)
S80, P1, 12.07: +85.0; +122.9, +188.2, +279.7, +364.3 (soft modes, so its free energy is rough)
S104, P1, 11.65: +85.9; +126.8, +195.9, +295.8, +389.7

Would SiMo3H22 split into other compounds? At each temperature in K, its lowest polymorph, that polymorph's free energy in meV per atom above the products', so that it splits where this is positive, and the reaction:
0 (static): S1, +70.6; SiMo3H22 → SiMo3 + 22 H (as solid H2)
100: S2, +110.5; SiMo3H22 → SiMo3 + 11 H2 (gas)
200: S2, +144.6; SiMo3H22 → SiMo3 + 11 H2 (gas)
300: S5, +178.3; SiMo3H22 → SiMo3 + 11 H2 (gas)
450: S41, +224.8; SiMo3H22 → SiMo3 + 11 H2 (gas)
600: S41, +267.9; SiMo3H22 → SiMo3 + 11 H2 (gas)
750: S41, +309.5; SiMo3H22 → SiMo3 + 11 H2 (gas)
900: S41, +349.6; SiMo3H22 → SiMo3 + 11 H2 (gas)

In this potential, at 100, 200, 300, 450, 600, 750 and 900 K SiMo3H22 is unstable, and would split into SiMo3 and H2 gas. The products are the lowest mixture of the competing phases at each temperature, as ordered harmonic solids or ideal gases at 1 bar. There are no liquids, so a temperature at which a gas appears is rough. They form no solid solutions, which flatters a hot crystal. Nothing here says how fast it would split. H2 had over 1% of imaginary modes in a small supercell, which were counted as real, so the products' free energy is rough.

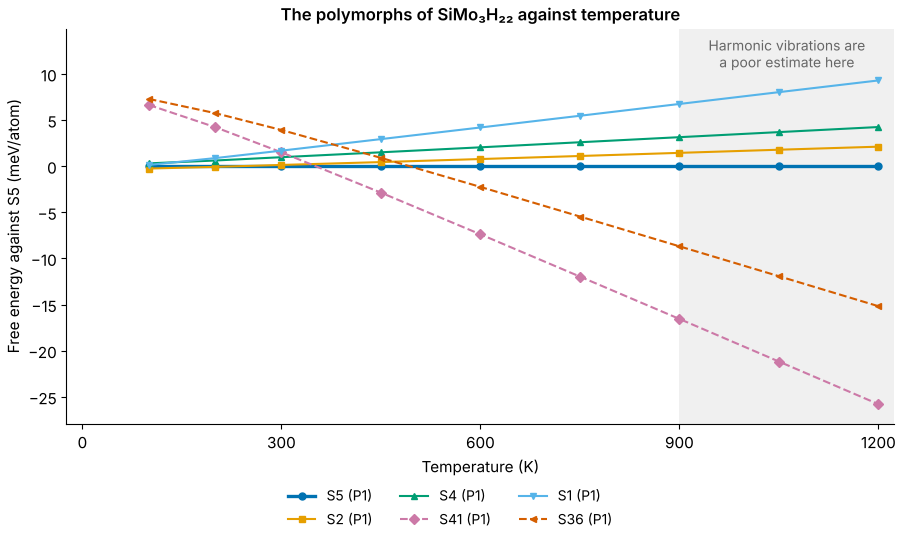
The free energies of the 6 polymorphs that come nearest to the lowest at some temperature up to 900 K, each with harmonic vibrations and any orderings of its own. The lowest is S2 from 100 to 200 K, S5 at 300 K and S41 from 450 to 900 K. The next is S2 at 300 K, 0.1 meV/atom higher, and S36 at 900 K, 7.9 meV/atom higher. Dashed lines are rough: S41 and S36 owe much to soft modes, where the harmonic estimate is poor.

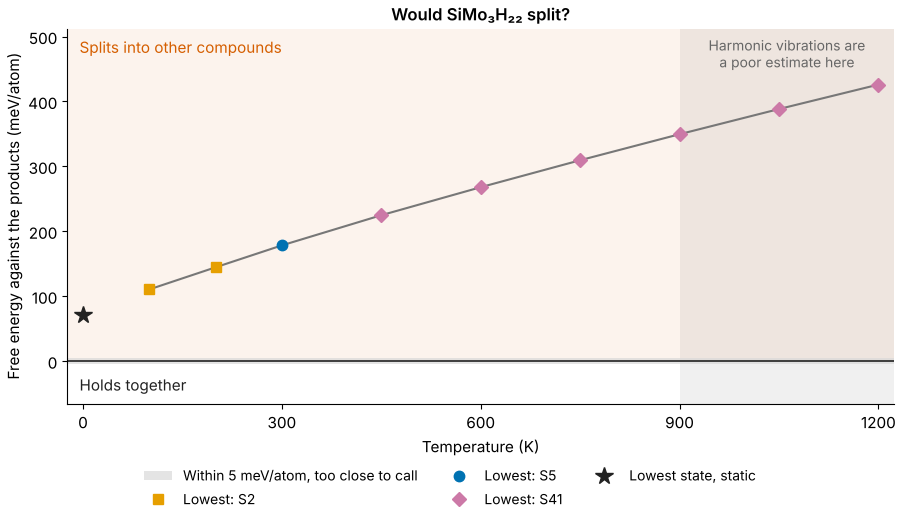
The free energy of the lowest polymorph against the lowest products at each temperature, in the learned potential with harmonic vibrations on both sides. It lies at +178.3 meV/atom at 300 K and +349.6 at 900 K. S41 owes much to soft modes, where the harmonic estimate is poor. The products are SiMo3 and H2 gas at 300 K, and the same at 900 K. They form no solid solutions, and nothing is allowed to melt.
